# The search for the structures of Ba12Zr2Ti2Si3Ge3Pb2O36 (part 2 of 2)

The nominal charges in Ba12Zr2Ti2Si3Ge3Pb2O36 are Ba +2, Zr +4, Ti +4, Si +4, Ge +4, Pb +4 and O -2. A search relaxed 32408 starts, in cells of up to 60 atoms, and found 3910 distinct states, numbered from the lowest. These energies come from a learned interatomic potential, not from DFT, and are for static structures at zero pressure. They are in meV per atom above the lowest state. A structure is given by its space group, its conventional cell in Å and degrees, and one atom of each site, with its Wyckoff position and fractional coordinates. Wave vectors and meshes refer to the primitive cell that was calculated, which isn't always the one printed. An atom's neighbours are those within 1.2 times the distance of its nearest, with each distance scaled by the two atoms' covalent radii, and any within the sum of those radii.

## The low-lying structures

S13, with 60 atoms in the cell that was calculated:
P1; a 10.038, b 10.114, c 10.245, α 60.5, β 79.5, γ 70.7
Ba 0.878 0.393 0.977
Ba 0.633 0.160 0.969
Ba 0.363 0.551 0.678
Ba 0.105 0.303 0.673
Ba 0.884 0.695 0.319
Ba 0.636 0.452 0.311
Ba 0.384 0.837 0.990
Ba 0.124 0.606 0.983
Ba 0.889 0.023 0.667
Ba 0.636 0.746 0.683
Ba 0.366 0.184 0.340
Ba 0.139 0.959 0.330
Zr 0.248 0.571 0.327
Zr 0.499 0.166 0.654
Ti 0.002 0.326 0.332
Ti 0.007 0.994 0.002
Si 0.502 0.455 0.054
Si 0.721 0.420 0.611
Si 0.005 0.690 0.604
Ge 0.267 0.198 0.982
Ge 0.747 0.804 0.977
Ge 0.240 0.941 0.687
Pb 0.509 0.828 0.309
Pb 0.761 0.071 0.330
O 0.158 0.388 0.893
O 0.390 0.200 0.832
O 0.422 0.409 0.968
O 0.163 0.072 0.011
O 0.121 0.267 0.207
O 0.378 0.075 0.139
O 0.645 0.597 0.473
O 0.875 0.362 0.539
O 0.924 0.557 0.688
O 0.639 0.290 0.635
O 0.684 0.441 0.760
O 0.909 0.175 0.871
O 0.129 0.758 0.157
O 0.386 0.502 0.173
O 0.378 0.709 0.299
O 0.128 0.423 0.365
O 0.121 0.637 0.486
O 0.381 0.373 0.500
O 0.630 0.964 0.832
O 0.844 0.697 0.888
O 0.864 0.883 0.009
O 0.587 0.586 0.976
O 0.631 0.762 0.137
O 0.890 0.507 0.204
O 0.136 0.075 0.528
O 0.394 0.866 0.478
O 0.358 0.048 0.671
O 0.093 0.739 0.681
O 0.117 0.947 0.836
O 0.342 0.748 0.782
O 0.625 0.289 0.158
O 0.913 0.026 0.174
O 0.874 0.195 0.365
O 0.656 0.946 0.284
O 0.616 0.096 0.498
O 0.883 0.854 0.503
Ba has 8 to 12 O at 2.62–3.24 Å (uncounted ones from 3.16); Zr has 6 O at 2.02–2.16 Å; Ti has 4 or 6 O at 1.73–2.18 Å, not counting any longer bonds; Si has 4 O at 1.59–1.68 Å; Ge has 4 O at 1.71–1.80 Å; Pb has 6 O at 2.03–2.32 Å.
Volume 14.24 Å³/atom. Energy +7.9 meV/atom.
By those neighbours, the Ba polyhedra share corners, edges and faces with one another and form a three-dimensional network; the Zr polyhedra share corners with one another and form isolated groups; no two Ti share an anion; no two Si share an anion; no two Ge share an anion; the Pb polyhedra share corners with one another and form isolated groups. All the bonds between cations and anions together form a three-dimensional network.

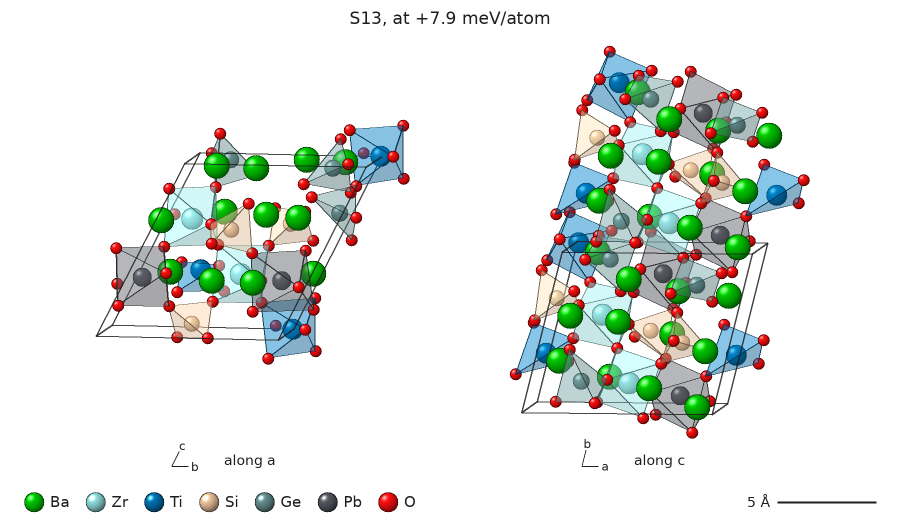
S13, at +7.9 meV/atom, seen along a (left) and along c (right), with its conventional cell outlined. Polyhedra are drawn round Zr, Ti, Si, Ge and Pb, and the bonds of Ba are left out.

S14, with 60 atoms in the cell that was calculated:
P1; a 10.019, b 10.131, c 10.204, α 60.7, β 79.9, γ 70.8
Ba 0.114 0.614 0.996
Ba 0.379 0.845 0.002
Ba 0.627 0.760 0.697
Ba 0.883 0.028 0.678
Ba 0.133 0.965 0.339
Ba 0.362 0.191 0.351
Ba 0.624 0.166 0.985
Ba 0.867 0.407 0.989
Ba 0.106 0.310 0.684
Ba 0.357 0.559 0.691
Ba 0.633 0.464 0.320
Ba 0.878 0.707 0.322
Zr 0.495 0.173 0.667
Zr 0.243 0.578 0.338
Ti 0.000 0.330 0.345
Ti 0.998 0.007 0.008
Si 0.737 0.825 0.983
Si 0.493 0.462 0.066
Si 0.998 0.696 0.614
Ge 0.234 0.948 0.698
Ge 0.258 0.207 0.994
Ge 0.727 0.424 0.631
Pb 0.754 0.079 0.341
Pb 0.505 0.835 0.319
O 0.823 0.711 0.912
O 0.626 0.971 0.850
O 0.576 0.594 0.989
O 0.852 0.895 0.011
O 0.889 0.508 0.217
O 0.636 0.775 0.138
O 0.388 0.873 0.488
O 0.131 0.080 0.538
O 0.082 0.743 0.697
O 0.354 0.054 0.683
O 0.335 0.755 0.794
O 0.111 0.955 0.847
O 0.902 0.038 0.179
O 0.617 0.298 0.172
O 0.648 0.958 0.293
O 0.869 0.201 0.375
O 0.880 0.860 0.509
O 0.612 0.098 0.514
O 0.381 0.208 0.843
O 0.150 0.397 0.904
O 0.154 0.082 0.020
O 0.411 0.415 0.983
O 0.372 0.080 0.150
O 0.118 0.270 0.219
O 0.885 0.362 0.545
O 0.646 0.612 0.479
O 0.637 0.288 0.654
O 0.913 0.565 0.696
O 0.900 0.187 0.873
O 0.668 0.454 0.786
O 0.378 0.509 0.186
O 0.121 0.767 0.169
O 0.127 0.429 0.374
O 0.378 0.714 0.307
O 0.377 0.380 0.513
O 0.117 0.641 0.500
Ba has 8 to 12 O at 2.60–3.23 Å (uncounted ones from 3.19); Zr has 6 O at 2.02–2.18 Å; Ti has 4 or 6 O at 1.74–2.22 Å (uncounted ones from 2.28); Si has 4 O at 1.60–1.68 Å; Ge has 4 O at 1.72–1.80 Å; Pb has 6 O at 2.03–2.32 Å.
Volume 14.21 Å³/atom. Energy +7.9 meV/atom.
By those neighbours, the Ba polyhedra share corners, edges and faces with one another and form a three-dimensional network; the Zr polyhedra share corners with one another and form isolated groups; no two Ti share an anion; no two Si share an anion; no two Ge share an anion; the Pb polyhedra share corners with one another and form isolated groups. All the bonds between cations and anions together form a three-dimensional network.

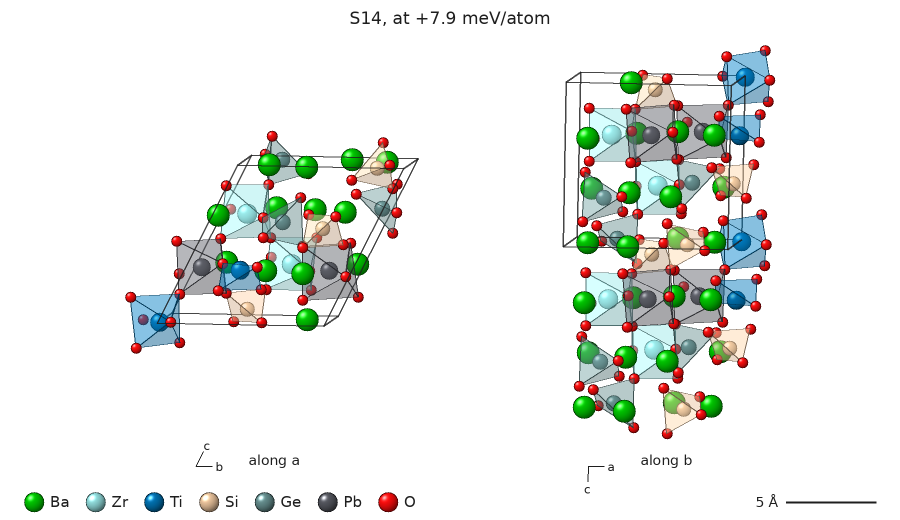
S14, at +7.9 meV/atom, seen along a (left) and along b (right), with its conventional cell outlined. Polyhedra are drawn round Zr, Ti, Si, Ge and Pb, and the bonds of Ba are left out.

S15, with 60 atoms in the cell that was calculated:
P1; a 10.020, b 10.119, c 10.169, α 61.4, β 80.6, γ 70.9
Ba 0.878 0.405 0.987
Ba 0.615 0.157 0.998
Ba 0.375 0.545 0.688
Ba 0.112 0.299 0.673
Ba 0.863 0.691 0.341
Ba 0.639 0.461 0.345
Ba 0.371 0.855 0.985
Ba 0.127 0.616 0.984
Ba 0.897 0.004 0.678
Ba 0.644 0.748 0.688
Ba 0.370 0.214 0.319
Ba 0.128 0.972 0.322
Zr 0.250 0.579 0.340
Zr 0.503 0.165 0.663
Ti 0.005 0.327 0.336
Ti 0.494 0.836 0.328
Si 0.501 0.475 0.063
Si 0.764 0.345 0.690
Si 0.009 0.689 0.609
Ge 0.263 0.214 0.984
Ge 0.724 0.804 0.994
Ge 0.278 0.946 0.625
Pb 0.996 0.989 0.010
Pb 0.752 0.079 0.337
O 0.161 0.406 0.893
O 0.382 0.212 0.831
O 0.416 0.422 0.985
O 0.152 0.101 0.002
O 0.116 0.274 0.206
O 0.374 0.084 0.139
O 0.598 0.668 0.463
O 0.856 0.394 0.535
O 0.919 0.566 0.693
O 0.655 0.262 0.670
O 0.667 0.455 0.764
O 0.111 0.929 0.856
O 0.882 0.088 0.148
O 0.381 0.537 0.172
O 0.363 0.740 0.313
O 0.133 0.428 0.367
O 0.131 0.618 0.510
O 0.395 0.385 0.500
O 0.607 0.955 0.845
O 0.839 0.708 0.899
O 0.826 0.894 0.033
O 0.587 0.602 0.978
O 0.613 0.770 0.154
O 0.887 0.506 0.213
O 0.124 0.089 0.531
O 0.369 0.913 0.465
O 0.358 0.066 0.650
O 0.091 0.744 0.687
O 0.108 0.769 0.189
O 0.347 0.763 0.771
O 0.614 0.310 0.180
O 0.879 0.207 0.821
O 0.874 0.197 0.374
O 0.626 0.967 0.299
O 0.624 0.090 0.516
O 0.897 0.853 0.488
Ba has 9 to 12 O at 2.60–3.23 Å (uncounted ones from 3.14); Zr has 6 O at 2.04–2.16 Å; Ti has 4 or 5 O at 1.72–2.22 Å, not counting any longer bonds; Si has 4 O at 1.60–1.68 Å; Ge has 4 O at 1.72–1.85 Å; Pb has 6 O at 2.01–2.23 Å.
Volume 14.26 Å³/atom. Energy +8.3 meV/atom.
By those neighbours, the Ba polyhedra share corners, edges and faces with one another and form a three-dimensional network; the Zr polyhedra share corners with one another and form isolated groups; no two Ti share an anion; no two Si share an anion; no two Ge share an anion; the Pb polyhedra share corners with one another and form isolated groups. All the bonds between cations and anions together form a three-dimensional network.

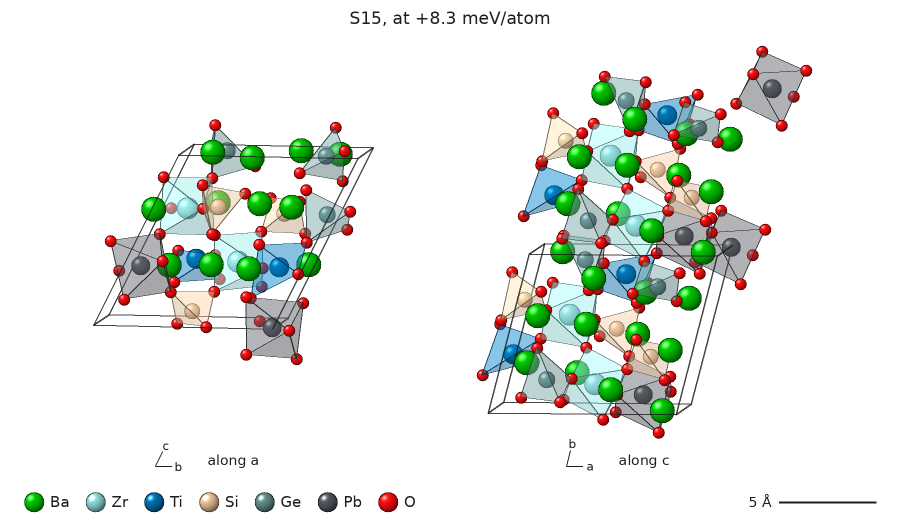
S15, at +8.3 meV/atom, seen along a (left) and along c (right), with its conventional cell outlined. Polyhedra are drawn round Zr, Ti, Si, Ge and Pb, and the bonds of Ba are left out.

S16, with 60 atoms in the cell that was calculated:
P1; a 10.022, b 10.118, c 10.211, α 61.0, β 81.0, γ 70.9
Ba 0.881 0.401 0.989
Ba 0.615 0.152 0.001
Ba 0.371 0.546 0.690
Ba 0.110 0.301 0.675
Ba 0.865 0.692 0.339
Ba 0.639 0.463 0.344
Ba 0.371 0.852 0.988
Ba 0.128 0.619 0.983
Ba 0.896 0.008 0.678
Ba 0.642 0.748 0.688
Ba 0.368 0.216 0.320
Ba 0.128 0.970 0.324
Zr 0.504 0.162 0.665
Zr 0.751 0.080 0.340
Ti 0.004 0.325 0.336
Ti 0.496 0.841 0.329
Si 0.508 0.468 0.064
Si 0.760 0.348 0.693
Si 0.002 0.694 0.610
Ge 0.264 0.213 0.986
Ge 0.727 0.800 0.992
Ge 0.278 0.946 0.625
Pb 0.252 0.579 0.342
Pb 0.994 0.994 0.009
O 0.164 0.407 0.892
O 0.383 0.203 0.836
O 0.421 0.418 0.985
O 0.149 0.102 0.010
O 0.114 0.276 0.204
O 0.375 0.085 0.143
O 0.600 0.667 0.460
O 0.853 0.392 0.539
O 0.914 0.570 0.694
O 0.656 0.256 0.678
O 0.658 0.460 0.760
O 0.109 0.941 0.852
O 0.881 0.066 0.162
O 0.389 0.531 0.171
O 0.361 0.749 0.306
O 0.132 0.418 0.376
O 0.122 0.626 0.510
O 0.396 0.388 0.507
O 0.607 0.948 0.840
O 0.842 0.703 0.901
O 0.828 0.897 0.023
O 0.594 0.595 0.980
O 0.615 0.773 0.150
O 0.885 0.507 0.216
O 0.122 0.087 0.529
O 0.370 0.909 0.470
O 0.358 0.068 0.647
O 0.086 0.749 0.688
O 0.107 0.761 0.180
O 0.342 0.764 0.775
O 0.621 0.300 0.181
O 0.875 0.217 0.828
O 0.873 0.197 0.368
O 0.625 0.966 0.306
O 0.623 0.101 0.509
O 0.887 0.862 0.490
Ba has 9 to 11 O at 2.60–3.22 Å (uncounted ones from 3.20); Zr has 6 O at 2.04–2.13 Å; Ti has 4 O at 1.71–2.02 Å; Si has 4 O at 1.60–1.69 Å; Ge has 4 O at 1.72–1.84 Å; Pb has 6 O at 2.01–2.19 Å.
Volume 14.26 Å³/atom. Energy +8.6 meV/atom.
By those neighbours, the Ba polyhedra share corners, edges and faces with one another and form a three-dimensional network; the Zr polyhedra share corners with one another and form isolated groups; no two Ti share an anion; no two Si share an anion; no two Ge share an anion; the Pb polyhedra share corners with one another and form isolated groups. All the bonds between cations and anions together form a three-dimensional network.

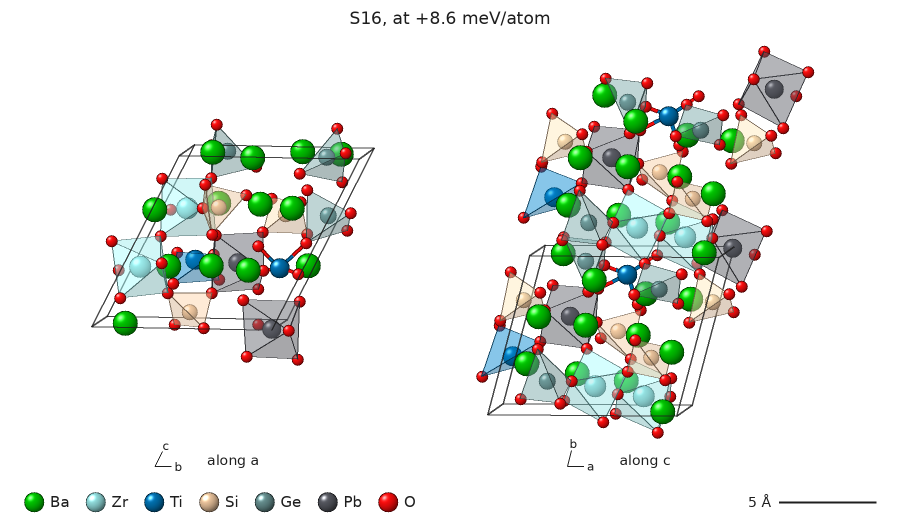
S16, at +8.6 meV/atom, seen along a (left) and along c (right), with its conventional cell outlined. Polyhedra are drawn round Zr, Ti, Si, Ge and Pb where four to nine neighbours enclose it, and the bonds of Ba are left out.

S17, with 60 atoms in the cell that was calculated:
P1; a 10.030, b 10.136, c 10.213, α 60.5, β 81.2, γ 70.6
Ba 0.130 0.622 0.977
Ba 0.386 0.859 0.972
Ba 0.650 0.760 0.679
Ba 0.901 0.019 0.669
Ba 0.130 0.975 0.312
Ba 0.377 0.221 0.314
Ba 0.630 0.163 0.987
Ba 0.884 0.409 0.983
Ba 0.124 0.304 0.665
Ba 0.380 0.555 0.681
Ba 0.648 0.471 0.330
Ba 0.875 0.702 0.323
Zr 0.765 0.092 0.324
Zr 0.514 0.173 0.653
Ti 0.013 0.329 0.332
Ti 0.008 0.997 0.995
Si 0.745 0.827 0.973
Si 0.508 0.478 0.052
Si 0.009 0.700 0.600
Ge 0.282 0.952 0.621
Ge 0.265 0.211 0.976
Ge 0.774 0.366 0.681
Pb 0.506 0.852 0.306
Pb 0.253 0.589 0.326
O 0.840 0.719 0.900
O 0.629 0.968 0.837
O 0.591 0.607 0.969
O 0.851 0.908 0.001
O 0.898 0.510 0.206
O 0.647 0.781 0.126
O 0.364 0.913 0.470
O 0.126 0.102 0.533
O 0.088 0.753 0.683
O 0.374 0.062 0.646
O 0.337 0.768 0.776
O 0.108 0.950 0.860
O 0.884 0.076 0.151
O 0.623 0.312 0.175
O 0.634 0.982 0.296
O 0.883 0.204 0.360
O 0.894 0.868 0.480
O 0.635 0.108 0.504
O 0.384 0.204 0.828
O 0.166 0.407 0.888
O 0.150 0.099 0.003
O 0.427 0.420 0.975
O 0.382 0.089 0.134
O 0.127 0.274 0.204
O 0.879 0.391 0.522
O 0.622 0.646 0.471
O 0.653 0.278 0.662
O 0.921 0.574 0.681
O 0.895 0.206 0.831
O 0.673 0.463 0.778
O 0.382 0.541 0.154
O 0.102 0.792 0.167
O 0.140 0.432 0.362
O 0.364 0.754 0.278
O 0.399 0.394 0.493
O 0.133 0.635 0.501
Ba has 7 to 12 O at 2.61–3.22 Å (uncounted ones from 3.13); Zr has 6 O at 2.02–2.14 Å; Ti has 4 or 6 O at 1.74–2.17 Å (uncounted ones from 2.26); Si has 4 O at 1.59–1.68 Å; Ge has 4 O at 1.71–1.80 Å; Pb has 6 O at 2.02–2.39 Å.
Volume 14.21 Å³/atom. Energy +8.8 meV/atom.

S18, with 60 atoms in the cell that was calculated:
P1; a 9.996, b 10.187, c 10.187, α 60.8, β 80.5, γ 71.0
Ba 0.865 0.415 0.991
Ba 0.615 0.160 0.994
Ba 0.380 0.559 0.678
Ba 0.110 0.316 0.669
Ba 0.862 0.697 0.332
Ba 0.638 0.472 0.333
Ba 0.390 0.847 0.997
Ba 0.124 0.606 0.995
Ba 0.885 0.011 0.672
Ba 0.633 0.751 0.681
Ba 0.366 0.197 0.338
Ba 0.134 0.971 0.326
Zr 0.253 0.581 0.335
Zr 0.500 0.171 0.662
Ti 0.003 0.329 0.339
Ti 0.496 0.839 0.327
Si 0.494 0.471 0.061
Si 0.766 0.346 0.683
Si 0.731 0.823 0.979
Ge 0.263 0.219 0.978
Ge 0.008 0.689 0.618
Ge 0.239 0.953 0.686
Pb 0.999 0.997 0.005
Pb 0.748 0.084 0.334
O 0.149 0.405 0.895
O 0.385 0.231 0.824
O 0.411 0.421 0.978
O 0.162 0.096 0.990
O 0.118 0.271 0.213
O 0.373 0.085 0.134
O 0.608 0.662 0.456
O 0.862 0.394 0.529
O 0.908 0.561 0.696
O 0.656 0.268 0.658
O 0.672 0.447 0.764
O 0.885 0.201 0.812
O 0.108 0.776 0.176
O 0.372 0.536 0.165
O 0.371 0.735 0.299
O 0.131 0.432 0.366
O 0.140 0.621 0.507
O 0.396 0.385 0.493
O 0.616 0.968 0.847
O 0.826 0.721 0.898
O 0.838 0.898 0.011
O 0.584 0.594 0.977
O 0.635 0.772 0.133
O 0.893 0.507 0.209
O 0.127 0.089 0.532
O 0.381 0.898 0.452
O 0.345 0.070 0.676
O 0.097 0.752 0.696
O 0.118 0.930 0.844
O 0.354 0.768 0.768
O 0.604 0.307 0.181
O 0.882 0.095 0.143
O 0.867 0.203 0.371
O 0.633 0.966 0.292
O 0.616 0.085 0.520
O 0.892 0.864 0.483
Ba has 9 to 11 O at 2.62–3.23 Å (uncounted ones from 3.17); Zr has 6 O at 2.06–2.13 Å; Ti has 4 O at 1.76–2.05 Å; Si has 4 O at 1.60–1.67 Å; Ge has 4 O at 1.71–1.82 Å; Pb has 6 O at 2.10–2.19 Å.
Volume 14.28 Å³/atom. Energy +9.3 meV/atom.

S19, with 60 atoms in the cell that was calculated:
P1; a 9.996, b 10.184, c 10.184, α 60.9, β 80.5, γ 71.0
Ba 0.865 0.413 0.994
Ba 0.614 0.160 0.996
Ba 0.382 0.558 0.679
Ba 0.112 0.316 0.670
Ba 0.863 0.697 0.335
Ba 0.639 0.472 0.336
Ba 0.391 0.848 0.998
Ba 0.126 0.605 0.997
Ba 0.884 0.011 0.673
Ba 0.633 0.750 0.684
Ba 0.366 0.195 0.342
Ba 0.134 0.969 0.330
Zr 0.252 0.584 0.334
Zr 0.000 0.996 0.006
Ti 0.004 0.329 0.341
Ti 0.497 0.839 0.329
Si 0.494 0.471 0.063
Si 0.770 0.345 0.688
Si 0.734 0.821 0.983
Ge 0.261 0.216 0.981
Ge 0.008 0.689 0.621
Ge 0.236 0.950 0.688
Pb 0.501 0.170 0.663
Pb 0.750 0.084 0.334
O 0.148 0.404 0.899
O 0.383 0.239 0.824
O 0.412 0.420 0.980
O 0.154 0.100 0.992
O 0.118 0.270 0.215
O 0.372 0.082 0.135
O 0.608 0.662 0.459
O 0.867 0.394 0.534
O 0.909 0.560 0.699
O 0.664 0.268 0.655
O 0.673 0.446 0.767
O 0.884 0.199 0.820
O 0.108 0.782 0.174
O 0.370 0.538 0.164
O 0.371 0.735 0.299
O 0.132 0.433 0.366
O 0.139 0.623 0.506
O 0.396 0.390 0.490
O 0.615 0.966 0.856
O 0.826 0.719 0.901
O 0.846 0.897 0.009
O 0.585 0.593 0.980
O 0.640 0.772 0.138
O 0.894 0.507 0.211
O 0.126 0.086 0.533
O 0.381 0.896 0.455
O 0.337 0.073 0.677
O 0.099 0.752 0.698
O 0.116 0.939 0.843
O 0.354 0.766 0.772
O 0.603 0.307 0.185
O 0.883 0.082 0.149
O 0.866 0.204 0.373
O 0.631 0.967 0.294
O 0.617 0.071 0.526
O 0.892 0.864 0.486
Ba has 9 to 11 O at 2.62–3.24 Å (uncounted ones from 3.19); Zr has 6 O at 2.06–2.13 Å; Ti has 4 O at 1.76–2.06 Å; Si has 4 O at 1.60–1.67 Å; Ge has 4 O at 1.71–1.82 Å; Pb has 6 O at 2.10–2.19 Å.
Volume 14.27 Å³/atom. Energy +9.3 meV/atom.

S20, with 60 atoms in the cell that was calculated:
P1; a 10.065, b 10.084, c 10.132, α 61.4, β 71.7, γ 80.3
Ba 0.401 0.012 0.842
Ba 0.152 0.010 0.632
Ba 0.874 0.310 0.719
Ba 0.602 0.316 0.499
Ba 0.408 0.681 0.532
Ba 0.125 0.664 0.289
Ba 0.861 0.005 0.348
Ba 0.646 0.993 0.095
Ba 0.362 0.328 0.245
Ba 0.119 0.321 0.940
Ba 0.866 0.680 0.046
Ba 0.625 0.705 0.762
Zr 0.254 0.995 0.254
Zr 0.001 0.677 0.656
Ti 0.997 0.323 0.323
Ti 0.492 0.667 0.162
Si 0.510 0.029 0.433
Si 0.810 0.015 0.683
Si 0.244 0.395 0.555
Ge 0.766 0.618 0.437
Ge 0.035 0.973 0.012
Ge 0.478 0.324 0.893
Pb 0.732 0.359 0.075
Pb 0.247 0.641 0.928
O 0.888 0.174 0.534
O 0.585 0.215 0.812
O 0.658 0.021 0.663
O 0.841 0.001 0.835
O 0.891 0.870 0.655
O 0.611 0.788 0.995
O 0.360 0.510 0.398
O 0.119 0.500 0.620
O 0.158 0.323 0.492
O 0.326 0.302 0.687
O 0.422 0.110 0.538
O 0.083 0.128 0.834
O 0.888 0.881 0.154
O 0.605 0.877 0.480
O 0.663 0.689 0.304
O 0.876 0.694 0.494
O 0.894 0.493 0.378
O 0.646 0.516 0.614
O 0.361 0.181 0.056
O 0.123 0.166 0.311
O 0.126 0.999 0.127
O 0.389 0.000 0.368
O 0.386 0.830 0.207
O 0.141 0.827 0.454
O 0.853 0.536 0.852
O 0.617 0.484 0.187
O 0.567 0.393 0.971
O 0.888 0.330 0.215
O 0.852 0.201 0.025
O 0.615 0.159 0.281
O 0.365 0.804 0.738
O 0.125 0.820 0.978
O 0.100 0.661 0.804
O 0.376 0.635 0.074
O 0.357 0.476 0.836
O 0.128 0.480 0.144
Ba has 6 to 12 O at 2.59–3.26 Å (uncounted ones from 3.15); Zr has 6 O at 1.99–2.28 Å; Ti has 5 O at 1.74–2.25 Å, not counting any longer bonds; Si has 4 O at 1.60–1.68 Å; Ge has 4 O at 1.71–1.82 Å; Pb has 6 O at 2.00–2.32 Å.
Volume 14.29 Å³/atom. Energy +9.3 meV/atom.

S1515, with 60 atoms in the cell that was calculated:
P1; a 7.289, b 10.449, c 12.284, α 74.4, β 74.3, γ 85.3
Ba 0.124 0.092 0.264
Ba 0.514 0.022 0.991
Ba 0.946 0.943 0.768
Ba 0.697 0.182 0.507
Ba 0.819 0.773 0.229
Ba 0.153 0.674 0.993
Ba 0.564 0.568 0.750
Ba 0.350 0.837 0.516
Ba 0.389 0.423 0.237
Ba 0.754 0.333 0.985
Ba 0.303 0.242 0.744
Ba 0.017 0.495 0.480
Zr 0.866 0.831 0.498
Zr 0.076 0.577 0.741
Ti 0.195 0.177 0.498
Ti 0.895 0.423 0.234
Si 0.036 0.041 0.027
Si 0.839 0.274 0.721
Si 0.216 0.334 0.992
Ge 0.474 0.923 0.734
Ge 0.533 0.543 0.471
Ge 0.316 0.762 0.267
Pb 0.635 0.676 0.992
Pb 0.622 0.088 0.257
O 0.792 0.177 0.849
O 0.676 0.346 0.657
O 0.073 0.273 0.389
O 0.772 0.523 0.133
O 0.135 0.374 0.117
O 0.430 0.299 0.930
O 0.984 0.193 0.633
O 0.692 0.440 0.396
O 0.795 0.817 0.000
O 0.594 0.055 0.742
O 0.006 0.977 0.510
O 0.785 0.247 0.264
O 0.463 0.807 0.870
O 0.305 0.004 0.658
O 0.757 0.951 0.363
O 0.468 0.199 0.153
O 0.805 0.041 0.089
O 0.124 0.015 0.901
O 0.628 0.843 0.629
O 0.384 0.089 0.406
O 0.476 0.528 0.999
O 0.233 0.715 0.749
O 0.685 0.666 0.475
O 0.455 0.894 0.258
O 0.145 0.448 0.892
O 0.989 0.681 0.597
O 0.395 0.617 0.367
O 0.133 0.942 0.121
O 0.374 0.708 0.141
O 0.836 0.621 0.846
O 0.356 0.521 0.605
O 0.084 0.780 0.353
O 0.092 0.198 0.016
O 0.963 0.400 0.725
O 0.334 0.302 0.506
O 0.036 0.546 0.251
Ba has 8 to 11 O at 2.58–3.26 Å (uncounted ones from 3.14); Zr has 6 O at 1.95–2.40 Å; Ti has 4 or 5 O at 1.75–2.17 Å, not counting any longer bonds; Si has 4 O at 1.59–1.68 Å; Ge has 4 O at 1.73–1.84 Å; Pb has 5 O at 1.98–2.32 Å (uncounted ones from 2.39).
Volume 14.45 Å³/atom. Energy +30.4 meV/atom.
By those neighbours, the Ba polyhedra share corners, edges and faces with one another and form a three-dimensional network; the Zr polyhedra share corners with one another and form isolated groups; no two Ti share an anion; the Si polyhedra share corners with one another and form isolated groups; the Ge polyhedra share corners with one another and form isolated groups; no two Pb share an anion. All the bonds between cations and anions together form a three-dimensional network.

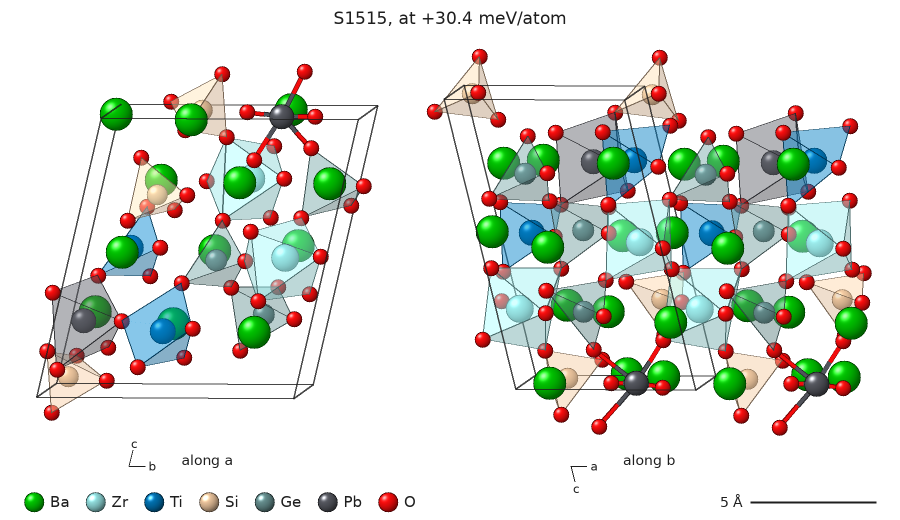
S1515, at +30.4 meV/atom, seen along a (left) and along b (right), with its conventional cell outlined. Polyhedra are drawn round Zr, Ti, Si, Ge and Pb where four to nine neighbours enclose it, and the bonds of Ba are left out.

S1661, with 60 atoms in the cell that was calculated:
P1; a 8.882, b 10.124, c 11.349, α 108.6, β 90.7, γ 114.9
Ba 0.452 0.591 0.348
Ba 0.043 0.886 0.159
Ba 0.233 0.248 0.001
Ba 0.576 0.938 0.182
Ba 0.724 0.244 0.995
Ba 0.429 0.618 0.820
Ba 0.561 0.932 0.663
Ba 0.880 0.564 0.836
Ba 0.117 0.940 0.670
Ba 0.705 0.246 0.501
Ba 0.859 0.544 0.317
Ba 0.301 0.263 0.499
Zr 0.166 0.582 0.098
Zr 0.000 0.240 0.248
Ti 0.833 0.925 0.905
Ti 0.857 0.934 0.422
Si 0.421 0.204 0.207
Si 0.246 0.865 0.410
Si 0.753 0.643 0.587
Ge 0.630 0.616 0.072
Ge 0.473 0.293 0.792
Ge 0.261 0.884 0.929
Pb 0.150 0.581 0.583
Pb 0.002 0.254 0.748
O 0.740 0.745 0.995
O 0.244 0.215 0.237
O 0.425 0.600 0.080
O 0.614 0.481 0.486
O 0.729 0.701 0.230
O 0.250 0.751 0.001
O 0.136 0.436 0.197
O 0.285 0.790 0.270
O 0.387 0.065 0.059
O 0.067 0.887 0.909
O 0.945 0.577 0.096
O 0.203 0.732 0.475
O 0.096 0.469 0.715
O 0.637 0.932 0.910
O 0.764 0.234 0.739
O 0.944 0.075 0.063
O 0.077 0.393 0.939
O 0.574 0.382 0.692
O 0.433 0.124 0.816
O 0.589 0.432 0.953
O 0.738 0.725 0.733
O 0.388 0.603 0.582
O 0.271 0.285 0.768
O 0.541 0.363 0.187
O 0.465 0.140 0.307
O 0.922 0.610 0.604
O 0.071 0.881 0.389
O 0.295 0.811 0.776
O 0.382 0.027 0.514
O 0.912 0.044 0.310
O 0.800 0.770 0.514
O 0.992 0.100 0.566
O 0.040 0.371 0.433
O 0.783 0.234 0.219
O 0.653 0.921 0.429
O 0.936 0.056 0.815
Ba has 7 to 12 O at 2.59–3.30 Å (uncounted ones from 3.20); Zr has 6 O at 1.93–2.28 Å; Ti has 5 O at 1.76–2.23 Å (uncounted ones from 2.28); Si has 4 O at 1.59–1.74 Å; Ge has 4 O at 1.71–1.86 Å; Pb has 5 or 6 O at 2.03–2.27 Å.
Volume 14.40 Å³/atom. Energy +31.8 meV/atom.
By those neighbours, the Ba polyhedra share corners, edges and faces with one another and form a three-dimensional network; the Zr polyhedra share corners with one another and form isolated groups; no two Ti share an anion; no two Si share an anion; the Ge polyhedra share corners with one another and form isolated groups; the Pb polyhedra share corners with one another and form isolated groups. All the bonds between cations and anions together form a three-dimensional network.

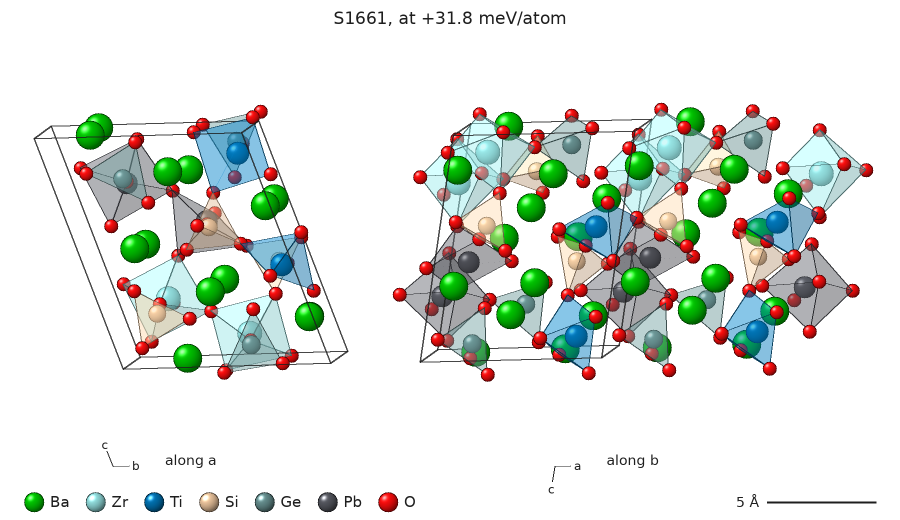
S1661, at +31.8 meV/atom, seen along a (left) and along b (right), with its conventional cell outlined. Polyhedra are drawn round Zr, Ti, Si, Ge and Pb, and the bonds of Ba are left out.

S1835, with 60 atoms in the cell that was calculated:
P1; a 10.021, b 10.101, c 10.196, α 74.2, β 64.4, γ 77.8
Ba 0.838 0.153 0.976
Ba 0.515 0.369 0.847
Ba 0.152 0.106 0.312
Ba 0.808 0.365 0.277
Ba 0.474 0.100 0.624
Ba 0.112 0.376 0.555
Ba 0.763 0.592 0.508
Ba 0.455 0.848 0.423
Ba 0.188 0.646 0.765
Ba 0.832 0.847 0.715
Ba 0.485 0.625 0.186
Ba 0.175 0.890 0.044
Zr 0.515 0.000 0.986
Zr 0.844 0.763 0.084
Ti 0.181 0.259 0.910
Ti 0.813 0.990 0.343
Si 0.436 0.441 0.534
Si 0.831 0.174 0.623
Si 0.508 0.706 0.830
Ge 0.807 0.508 0.911
Ge 0.098 0.750 0.423
Ge 0.113 0.011 0.726
Pb 0.184 0.511 0.146
Pb 0.493 0.244 0.248
O 0.209 0.408 0.968
O 0.692 0.406 0.074
O 0.042 0.180 0.080
O 0.548 0.151 0.064
O 0.960 0.396 0.832
O 0.687 0.148 0.289
O 0.453 0.378 0.394
O 0.041 0.387 0.324
O 0.344 0.121 0.419
O 0.836 0.132 0.475
O 0.388 0.406 0.139
O 0.003 0.095 0.619
O 0.826 0.327 0.640
O 0.306 0.368 0.687
O 0.694 0.100 0.767
O 0.137 0.147 0.788
O 0.592 0.397 0.553
O 0.352 0.142 0.909
O 0.164 0.835 0.506
O 0.688 0.890 0.494
O 0.973 0.643 0.568
O 0.498 0.670 0.691
O 0.004 0.900 0.340
O 0.670 0.605 0.832
O 0.522 0.863 0.835
O 0.985 0.905 0.871
O 0.364 0.656 0.977
O 0.878 0.641 0.928
O 0.282 0.911 0.684
O 0.053 0.671 0.073
O 0.846 0.919 0.180
O 0.358 0.916 0.164
O 0.719 0.644 0.261
O 0.197 0.654 0.284
O 0.675 0.861 0.020
O 0.382 0.602 0.492
Ba has 7 to 11 O at 2.57–3.24 Å (uncounted ones from 3.13); Zr has 6 O at 1.93–2.31 Å; Ti has 4 or 5 O at 1.72–2.17 Å, not counting any longer bonds; Si has 4 O at 1.60–1.74 Å; Ge has 4 O at 1.72–1.85 Å; Pb has 5 or 6 O at 2.04–2.33 Å.
Volume 14.84 Å³/atom. Energy +33.3 meV/atom.
By those neighbours, the Ba polyhedra share corners, edges and faces with one another and form a three-dimensional network; the Zr polyhedra share corners with one another and form isolated groups; no two Ti share an anion; no two Si share an anion; no two Ge share an anion; the Pb polyhedra share corners with one another and form isolated groups. All the bonds between cations and anions together form a three-dimensional network.

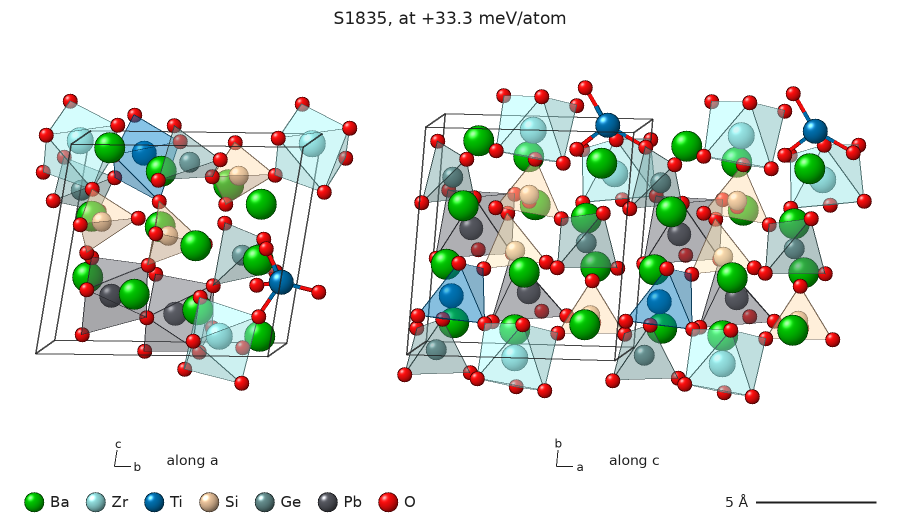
S1835, at +33.3 meV/atom, seen along a (left) and along c (right), with its conventional cell outlined. Polyhedra are drawn round Zr, Ti, Si, Ge and Pb where four to nine neighbours enclose it, and the bonds of Ba are left out.

S2090, with 60 atoms in the cell that was calculated:
P1; a 10.231, b 10.232, c 10.276, α 119.1, β 99.6, γ 97.0
Ba 0.598 0.059 0.239
Ba 0.842 0.455 0.293
Ba 0.121 0.190 0.017
Ba 0.380 0.644 0.180
Ba 0.615 0.410 0.856
Ba 0.879 0.803 0.964
Ba 0.379 0.989 0.820
Ba 0.609 0.698 0.539
Ba 0.834 0.095 0.601
Ba 0.017 0.800 0.666
Ba 0.126 0.866 0.371
Ba 0.380 0.327 0.463
Zr 0.986 0.164 0.328
Zr 0.743 0.095 0.926
Ti 0.208 0.237 0.717
Ti 0.211 0.624 0.850
Si 0.893 0.461 0.633
Si 0.538 0.725 0.867
Si 0.181 0.516 0.349
Ge 0.516 0.346 0.143
Ge 0.484 0.059 0.574
Ge 0.243 0.966 0.121
Pb 0.987 0.469 0.978
Pb 0.748 0.750 0.242
O 0.868 0.297 0.470
O 0.851 0.128 0.135
O 0.595 0.195 0.043
O 0.821 0.583 0.613
O 0.872 0.972 0.299
O 0.616 0.514 0.155
O 0.571 0.390 0.332
O 0.363 0.316 0.018
O 0.065 0.292 0.825
O 0.134 0.489 0.172
O 0.349 0.125 0.141
O 0.137 0.648 0.009
O 0.887 0.647 0.109
O 0.851 0.437 0.768
O 0.539 0.571 0.714
O 0.625 0.729 0.018
O 0.841 0.310 0.982
O 0.616 0.875 0.866
O 0.386 0.755 0.884
O 0.343 0.543 0.394
O 0.112 0.649 0.450
O 0.164 0.849 0.921
O 0.288 0.467 0.822
O 0.163 0.051 0.703
O 0.868 0.983 0.813
O 0.854 0.765 0.439
O 0.611 0.858 0.351
O 0.614 0.074 0.728
O 0.060 0.538 0.686
O 0.575 0.169 0.518
O 0.387 0.197 0.676
O 0.333 0.913 0.236
O 0.098 0.022 0.191
O 0.124 0.188 0.524
O 0.382 0.879 0.500
O 0.109 0.351 0.332
Ba has 5 to 10 O at 2.46–3.23 Å (uncounted ones from 3.10); Zr has 6 O at 1.97–2.19 Å; Ti has 5 O at 1.79–2.20 Å, not counting any longer bonds; Si has 4 O at 1.59–1.67 Å; Ge has 4 O at 1.71–1.84 Å; Pb has 6 O at 2.03–2.32 Å.
Volume 15.01 Å³/atom. Energy +35.7 meV/atom.
By those neighbours, the Ba polyhedra share corners, edges and faces with one another and form a three-dimensional network; the Zr polyhedra share corners with one another and form isolated groups; the Ti polyhedra share corners with one another and form isolated groups; no two Si share an anion; no two Ge share an anion; the Pb polyhedra share corners with one another and form isolated groups. All the bonds between cations and anions together form a three-dimensional network.

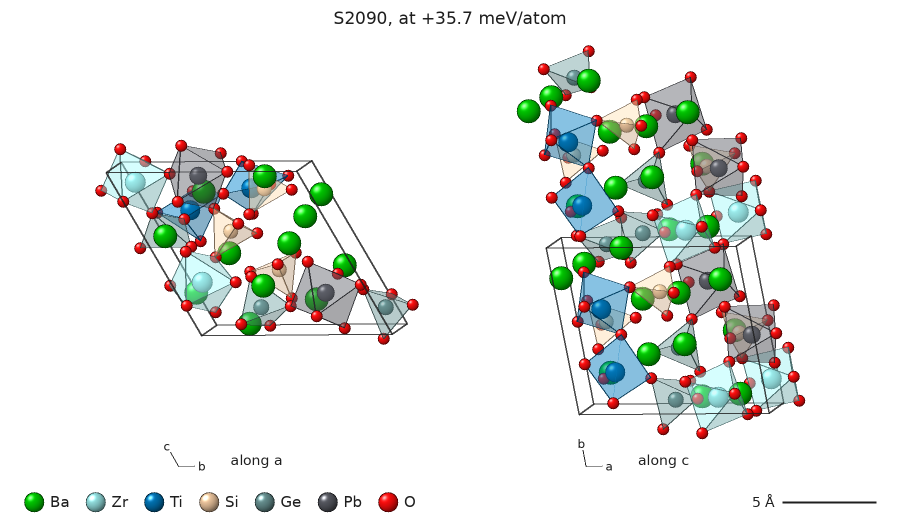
S2090, at +35.7 meV/atom, seen along a (left) and along c (right), with its conventional cell outlined. Polyhedra are drawn round Zr, Ti, Si, Ge and Pb, and the bonds of Ba are left out.

The lowest state's formation energy from the elements is -2.938 eV per atom. It lies at +56.7 meV/atom against the lowest mixture of the competing phases that were tried. At 0 K in this potential, Ba12Zr2Ti2Si3Ge3Pb2O36 is unstable against decomposition into BaTiO3, BaGeO3, BaSiO3 and Ba2ZrPbO6. In this potential, at 100, 200, 300 and 450 K Ba12Zr2Ti2Si3Ge3Pb2O36 is unstable, and would split into Ba2ZrPbO6, BaGeO3, BaSiO3 and BaTiO3; at 600 K it is unstable, and would split into Ba2SiO4, Ba2TiSi2O8, Ba2ZrPbO6, BaGeO3 and BaTiO3; at 750 K it is unstable, and would split into Ba2SiO4, Ba2TiSi2O8, BaGeO3, BaTiO3, BaZrO3, Pb3O4 and O2 gas; at 900 K it is unstable, and would split into Ba2SiO4, Ba2TiSi2O8, BaGeO3, BaTiO3, BaZrO3, PbO and O2 gas.
